# Growing a film: the amorphous limit and substrates: BeXe5Cl12, polymorph S42

The nominal charges in BeXe5Cl12 are Be +2, Xe +2 and Cl -1.

Five copies of S1, of 108 atoms each, were melted in the learned potential at 1600 K, which is superheated and no melting point, and held there for 8 ps. Each liquid was relaxed as it stood, and also cooled from 1200 to 320 K at 27.5 K/ps and then relaxed.

To melt it, the crystal was expanded and heated in steps. The slowest element's mean square displacement in each step, as the median of the five, and then in each held liquid over its second half:
```
1200 K  3.85 Å²
1600 K  10.13 Å²
in the liquids: 8.2 29.0 15.5 6.4 24.8 Å²
```

Energies in meV/atom at 0 K. Strongest Bragg peak (S1 has 0.40; above 0.5 not counted as a glass, a test that a recrystallised sample would pass here). Share of the nominal anions bonded to another one.
```
melt  quench   E - E(S1)  V/V(S1)  Bragg peak  paired anions
   1  at once      +40.3     1.05        0.15           0.83
   2  at once      +39.3     1.06        0.14           0.83
   3  at once      +46.9     1.07        0.12           0.83
   4  at once      +25.9     1.04        0.12           0.83
   5  at once      +41.3     1.07        0.12           0.83
   1  cooled       +25.1     1.04        0.13           0.83
   2  cooled       +25.8     1.05        0.20           0.83
   3  cooled       +32.6     1.05        0.12           0.83
   4  cooled       +19.6     1.06        0.17           0.83
   5  cooled       +29.6     1.05        0.13           0.83
at once: 5 glasses, lowest +25.9, mean +38.7, standard deviation 7.8
cooled: 5 glasses, lowest +19.6, mean +26.5, standard deviation 4.9
```

The samples are small and were cooled in picoseconds, so a real amorphous film would lie lower, and the limit is an upper bound. The standard deviation is between melts, and leaves out the error of the potential. Only lattices were compared, with nothing calculated of the interface or of reactions at it. Matches in large cells often arise by chance.

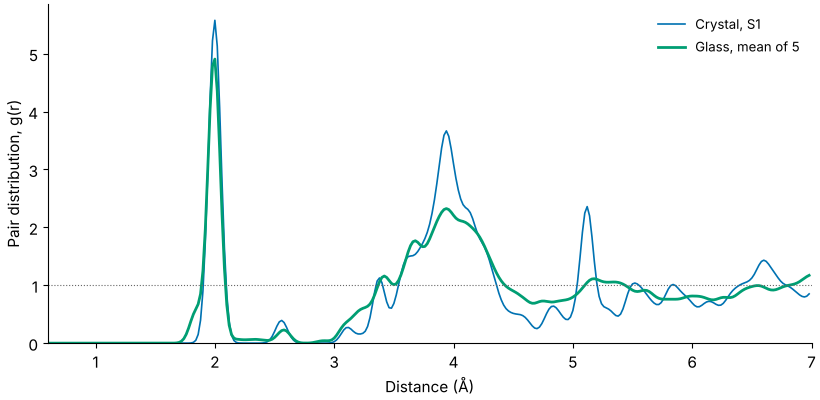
The pair distribution of all atoms in S1 and in the cooled glasses, broadened by 0.05 Å.

Each close polymorph's matches follow. Planes are indexed in the conventional cell on the first line, and a positive strain stretches the film.

```
S42: P1, a b c 5.210 14.843 17.394, angles 73.1 85.1 89.3, from DFT
substrate  face        film plane  cells, film:substrate  area (Å²)  film's strains (%)
MgO        (1 1 1)     (0 0 1)                      1:10       75.9  -0.04 -1.81
substrates that match: 1 of 29
```

```
S14: P1, a b c 5.147 14.609 17.984, angles 72.8 85.0 86.1, from DFT
substrates that match: 0 of 29
```

```
S2: P1, a b c 5.216 13.899 18.070, angles 99.3 93.4 98.0, from DFT
substrate  face        film plane  cells, film:substrate  area (Å²)  film's strains (%)
Al2O3      (1 1 -2 0)  (0 0 1)                       1:2       71.1  +1.79 -2.71
substrates that match: 1 of 29
```

```
S17: P1, a b c 5.200 13.790 18.287, angles 99.5 90.4 98.2, from DFT
substrate  face        film plane  cells, film:substrate  area (Å²)  film's strains (%)
Al2O3      (1 1 -2 0)  (0 0 1)                       1:2       71.1  +2.63 -2.42
SiC        (0 0 0 1)   (0 1 0)                      1:12       98.2  +2.45 +0.80
MgO        (1 1 1)     (0 1 0)                      1:12       91.1  -1.34 -2.93
LaAlO3     (0 0 0 1)   (0 1 0)                       1:4       99.2  +2.97 +1.31
substrates that match: 4 of 29
```

```
S7: P1, a b c 5.202 14.318 17.805, angles 75.9 88.4 86.1, from DFT
substrate  face        film plane  cells, film:substrate  area (Å²)  film's strains (%)
MgO        (1 1 1)     (0 1 0)                      1:12       91.1  +0.72 -2.33
LiNbO3     (0 0 0 1)   (0 1 0)                       1:4       90.6  +0.48 -2.56
substrates that match: 2 of 29
```

```
S61: P1, a b c 5.136 14.705 17.951, angles 74.6 83.2 84.0, from DFT
substrate  face        film plane  cells, film:substrate  area (Å²)  film's strains (%)
Au         (1 1 1)     (0 1 1)                      1:14      102.1  +2.26 -2.61
substrates that match: 1 of 29
```

```
S5: P1, a b c 5.122 14.284 17.964, angles 100.9 92.6 92.0, from DFT
substrate  face        film plane  cells, film:substrate  area (Å²)  film's strains (%)
Al2O3      (0 1 -1 2)  (0 0 1)                       1:3       72.9  +1.57 -1.83
Au         (1 1 1)     (0 0 1)                      1:10       72.9  +2.30 -2.54
MgO        (1 1 0)     (0 0 1)                       1:6       74.4  +2.72 -1.00
LiNbO3     (0 0 0 1)   (0 1 0)                       1:4       90.6  +1.63 -2.97
substrates that match: 4 of 29
```

```
S4: P-1, a b c 5.127 15.147 16.907, angles 77.4 83.8 86.8, from DFT
substrate  face        film plane  cells, film:substrate  area (Å²)  film's strains (%)
MgO        (1 1 0)     (0 1 0)                       1:7       86.8  +0.83 -0.15
Cu         (1 1 1)     (0 0 1)                      1:14       76.9  +1.57 -2.41
substrates that match: 2 of 29
```

```
F1: P1, a b c 5.108 15.152 16.917, angles 77.6 85.3 88.7, from DFT, at this ordering's positions with shared sites taken as one
substrate  face        film plane  cells, film:substrate  area (Å²)  film's strains (%)
MgO        (1 1 0)     (0 1 0)                       1:7       86.8  +1.31 -0.56
Cu         (1 1 1)     (0 1 1)                      1:18       98.8  -1.14 -2.68
substrates that match: 2 of 29
```

```
S6: P1, a b c 5.150 14.594 17.733, angles 105.2 93.7 91.0, from DFT
substrate  face        film plane  cells, film:substrate  area (Å²)  film's strains (%)
Al2O3      (0 1 -1 2)  (0 0 1)                       1:3       72.9  -0.26 -2.72
Au         (1 1 1)     (0 0 1)                      1:10       72.9  -0.24 -2.76
MgO        (1 1 0)     (0 0 1)                       1:6       74.4  +0.36 -1.40
Cu         (1 1 1)     (0 1 -1)                     1:18       98.8  -0.54 -2.26
substrates that match: 4 of 29
```

```
S8: P-1, a b c 5.136 15.284 16.697, angles 99.0 97.1 95.7, from DFT
substrate  face        film plane  cells, film:substrate  area (Å²)  film's strains (%)
Cu         (1 1 1)     (0 0 1)                      1:14       76.9  +0.56 -2.15
MgO        (1 1 0)     (0 1 0)                       1:7       86.8  +2.57 -0.59
Al2O3      (1 1 -2 0)  (0 1 -1)                      1:3      106.6  +2.40 -1.07
substrates that match: 3 of 29
```

```
S199: P1, a b c 5.086 15.711 17.051, angles 102.9 95.3 98.4, from DFT
substrate  face        film plane  cells, film:substrate  area (Å²)  film's strains (%)
MgO        (1 1 0)     (0 1 0)                       1:7       86.8  +0.93 -0.46
Au         (1 1 1)     (0 0 1)                      1:11       80.2  +2.83 -1.36
Cu         (1 1 1)     (0 1 -1)                     1:18       98.8  -0.98 -2.28
substrates that match: 3 of 29
```

```
S305: P1, a b c 5.029 16.411 17.731, angles 66.0 82.5 88.2, from DFT
substrate  face        film plane  cells, film:substrate  area (Å²)  film's strains (%)
Cu         (1 1 1)     (0 1 0)                      1:16       87.8  +0.43 -1.08
substrates that match: 1 of 29
```

```
S322: P1, a b c 5.063 15.830 17.042, angles 104.0 94.6 95.6, from DFT
substrate  face        film plane  cells, film:substrate  area (Å²)  film's strains (%)
MgO        (1 1 0)     (0 1 0)                       1:7       86.8  +1.68 -0.79
substrates that match: 1 of 29
```

Those substrates' conventional cells, in Å, as relaxed in r²SCAN+rVV10:
```
MgO      Fm-3m     4.187 4.187 4.187
Al2O3    R-3c      4.750 4.750 12.962
SiC      P6_3mc    3.074 3.074 10.063
LaAlO3   R-3c      5.351 5.351 13.075
LiNbO3   R3c       5.115 5.115 13.844
Au       Fm-3m     4.103 4.103 4.103
Cu       Fm-3m     3.561 3.561 3.561
```
